# Powder patterns and thermal motion: K6CaPbSe4O12F2, polymorph F1

DFT here is VASP in r²SCAN+rVV10.

The nominal charges in K6CaPbSe4O12F2 are K +1, Ca +2, Pb +2, Se +4, O -2 and F -1.

The phonons here are calculated in the learned interatomic potential that was used for the structure search.

A powder pattern is how a laboratory would recognise the phase. The lines' places follow from the cell by Bragg's law, λ = 2d sin θ, and their strengths from the structure factor F = Σ f·exp(−2π² g·U·g)·exp(2πi g·r), summed over the atoms. Here g is the reciprocal vector of length 1/d, r an atom's place, U its tensor of mean square displacements, and f its scattering strength. For X-rays f starts at the atomic number and falls with sin θ/λ, and for neutrons it's a fixed length, which doesn't grow with the atomic number. Both come from standard tables for neutral, natural atoms. The wavelength is set to λ = 1.5406 Å (copper Kα₁) throughout.

Polymorph F1 is an ensemble of orderings, and the values are those of ordering F1-3 (P1, 52 atoms) alone. It stands for 97% of the weight at 300 K, which is its own and that of any other orderings that weren't calculated and are assigned to it. It is periodic, so disorder among the sites isn't included. In DFT F1-1 relaxes to the same structure as F1-3, so their shares are added.

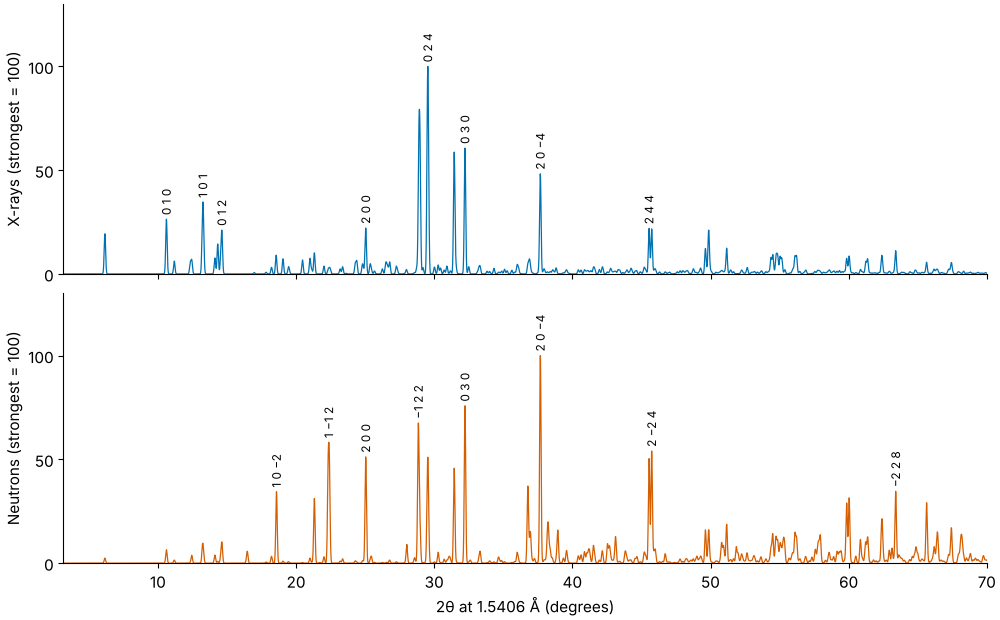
The calculated powder pattern of F1, for X-rays (top) and neutrons (bottom). Lines are given a full width of 0.12°, and some strong peaks are labelled, in the conventional cell of F1, by the reflection that adds the most at their top.

## Polymorph F1

DFT's static cell, in P1, has a = 7.338, b = 8.736 and c = 14.706 Å, with α = 77.0°, β = 80.5° and γ = 75.0°. The thermal strain comes from the learned potential's phonons in twelve strained cells. To first order it is the elastic compliance times Σ E·γ/V, where E is a mode's energy with its zero-point part, γ its Grüneisen tensor and V the volume. At 300 K that gives 1.18%, 0.87% and 0.92% along a, b and c. The cell then has a = 7.425, b = 8.812 and c = 14.841 Å, with α = 76.6°, β = 80.0° and γ = 74.5°, which is 2.5% larger in volume. The fractional coordinates are left as DFT's.

### Thermal motion

An atom of mass m has U = Σ E·e·e*/(m·ω²), averaged over the mesh's wave vectors and summed over the branches, where E is a mode's energy with its zero-point part and e the atom's part of its eigenvector. These come from the learned potential's harmonic phonons, on a mesh of 10×8×4. A finite mesh misses a little of the longest waves' motion. At 300 K the distinct sites have the following, in Å², with B = 8π²U for the mean.

| Element and Wyckoff letter | x | y | z | Least U | Middle | Greatest | Mean U | B |
| --- | --- | --- | --- | --- | --- | --- | --- | --- |
| O a | 0.1126 | 0.1950 | 0.5483 | 0.0188 | 0.0312 | 0.0551 | 0.0350 | 2.76 |
| O a | 0.3444 | 0.2353 | 0.6592 | 0.0134 | 0.0288 | 0.0410 | 0.0277 | 2.19 |
| O a | 0.3600 | 0.3571 | 0.9855 | 0.0132 | 0.0276 | 0.0380 | 0.0263 | 2.08 |
| O a | 0.6858 | 0.7555 | 0.8209 | 0.0144 | 0.0280 | 0.0380 | 0.0268 | 2.12 |
| O a | 0.1824 | 0.6423 | 0.7510 | 0.0134 | 0.0297 | 0.0349 | 0.0260 | 2.05 |
| O a | 0.9219 | 0.7931 | 0.9308 | 0.0179 | 0.0359 | 0.0638 | 0.0392 | 3.09 |
| O a | 0.6340 | 0.1446 | 0.8165 | 0.0104 | 0.0292 | 0.0732 | 0.0376 | 2.97 |
| O a | 0.7921 | 0.2896 | 0.9106 | 0.0089 | 0.0186 | 0.0456 | 0.0244 | 1.92 |
| O a | 0.8456 | 0.3484 | 0.7269 | 0.0135 | 0.0276 | 0.0309 | 0.0240 | 1.90 |
| O a | 0.2311 | 0.7176 | 0.5672 | 0.0091 | 0.0180 | 0.0662 | 0.0311 | 2.45 |
| O a | 0.6765 | 0.6159 | 0.0001 | 0.0128 | 0.0172 | 0.0387 | 0.0229 | 1.81 |
| O a | 0.4048 | 0.8401 | 0.6666 | 0.0102 | 0.0321 | 0.1023 | 0.0482 | 3.81 |
| O a | 0.0286 | 0.2841 | 0.0312 | 0.0092 | 0.0178 | 0.0589 | 0.0286 | 2.26 |
| O a | 0.2909 | 0.1606 | 0.1466 | 0.0099 | 0.0276 | 0.1090 | 0.0489 | 3.86 |
| O a | 0.3519 | 0.3796 | 0.4809 | 0.0124 | 0.0173 | 0.0402 | 0.0233 | 1.84 |
| O a | 0.7361 | 0.8513 | 0.3387 | 0.0103 | 0.0282 | 0.0774 | 0.0386 | 3.05 |
| O a | 0.1871 | 0.6354 | 0.2592 | 0.0129 | 0.0232 | 0.0337 | 0.0233 | 1.84 |
| O a | 0.9962 | 0.6994 | 0.4521 | 0.0094 | 0.0175 | 0.0492 | 0.0253 | 2.00 |
| O a | 0.5472 | 0.2252 | 0.2862 | 0.0133 | 0.0238 | 0.0445 | 0.0272 | 2.15 |
| O a | 0.7985 | 0.2298 | 0.3964 | 0.0157 | 0.0306 | 0.0583 | 0.0349 | 2.75 |
| O a | 0.8372 | 0.3656 | 0.2175 | 0.0134 | 0.0223 | 0.0348 | 0.0235 | 1.85 |
| O a | 0.2285 | 0.7809 | 0.0821 | 0.0159 | 0.0290 | 0.0493 | 0.0314 | 2.48 |
| O a | 0.6609 | 0.6352 | 0.4898 | 0.0125 | 0.0285 | 0.0354 | 0.0255 | 2.01 |
| O a | 0.4803 | 0.7750 | 0.1944 | 0.0130 | 0.0234 | 0.0382 | 0.0249 | 1.97 |
| F a | 0.2766 | 0.0014 | 0.8546 | 0.0096 | 0.0207 | 0.0315 | 0.0206 | 1.62 |
| F a | 0.7518 | 0.9930 | 0.6244 | 0.0095 | 0.0210 | 0.0301 | 0.0202 | 1.59 |
| F a | 0.2745 | 0.9914 | 0.3565 | 0.0097 | 0.0261 | 0.0283 | 0.0214 | 1.69 |
| F a | 0.7500 | 0.0059 | 0.1222 | 0.0098 | 0.0253 | 0.0285 | 0.0212 | 1.67 |
| K a | 0.5160 | 0.9803 | 0.9948 | 0.0186 | 0.0369 | 0.0418 | 0.0324 | 2.56 |
| K a | 0.6973 | 0.3150 | 0.5706 | 0.0169 | 0.0184 | 0.0207 | 0.0187 | 1.47 |
| K a | 0.0168 | 0.9948 | 0.7376 | 0.0169 | 0.0356 | 0.0518 | 0.0348 | 2.75 |
| K a | 0.1664 | 0.3290 | 0.8329 | 0.0164 | 0.0184 | 0.0237 | 0.0195 | 1.54 |
| K a | 0.3315 | 0.6800 | 0.9074 | 0.0168 | 0.0187 | 0.0227 | 0.0194 | 1.53 |
| K a | 0.5008 | 0.0161 | 0.4869 | 0.0189 | 0.0322 | 0.0469 | 0.0326 | 2.58 |
| K a | 0.0150 | 0.0019 | 0.2358 | 0.0147 | 0.0330 | 0.0566 | 0.0348 | 2.74 |
| K a | 0.8718 | 0.6823 | 0.1416 | 0.0177 | 0.0186 | 0.0281 | 0.0215 | 1.70 |
| K a | 0.0107 | 0.0141 | 0.9846 | 0.0109 | 0.0145 | 0.0526 | 0.0260 | 2.06 |
| K a | 0.0050 | 0.9836 | 0.4887 | 0.0109 | 0.0148 | 0.0599 | 0.0285 | 2.25 |
| K a | 0.8588 | 0.6647 | 0.6461 | 0.0163 | 0.0191 | 0.0261 | 0.0205 | 1.62 |
| K a | 0.1561 | 0.3171 | 0.3356 | 0.0182 | 0.0189 | 0.0322 | 0.0231 | 1.82 |
| Ca a | 0.5160 | 0.9960 | 0.7403 | 0.0082 | 0.0111 | 0.0167 | 0.0120 | 0.94 |
| Ca a | 0.5138 | 0.0003 | 0.2405 | 0.0085 | 0.0099 | 0.0148 | 0.0111 | 0.87 |
| Se a | 0.8373 | 0.6518 | 0.9013 | 0.0121 | 0.0142 | 0.0199 | 0.0154 | 1.21 |
| Se a | 0.1918 | 0.3384 | 0.5790 | 0.0116 | 0.0128 | 0.0209 | 0.0151 | 1.19 |
| Se a | 0.3578 | 0.6618 | 0.6619 | 0.0103 | 0.0132 | 0.0187 | 0.0141 | 1.11 |
| Se a | 0.6692 | 0.3299 | 0.8155 | 0.0097 | 0.0131 | 0.0171 | 0.0133 | 1.05 |
| Se a | 0.1931 | 0.3385 | 0.0793 | 0.0102 | 0.0130 | 0.0173 | 0.0135 | 1.07 |
| Se a | 0.3573 | 0.6551 | 0.1657 | 0.0105 | 0.0126 | 0.0170 | 0.0133 | 1.05 |
| Se a | 0.6679 | 0.3492 | 0.3121 | 0.0106 | 0.0129 | 0.0169 | 0.0134 | 1.06 |
| Se a | 0.8286 | 0.6632 | 0.3973 | 0.0100 | 0.0129 | 0.0163 | 0.0131 | 1.03 |
| Pb a | 0.3348 | 0.6550 | 0.4134 | 0.0118 | 0.0123 | 0.0143 | 0.0128 | 1.01 |
| Pb a | 0.6891 | 0.3414 | 0.0669 | 0.0116 | 0.0130 | 0.0142 | 0.0129 | 1.02 |

| T (K) | Mean U of O | Mean U of F | Mean U of K | Mean U of Ca | Mean U of Se | Mean U of Pb |
| --- | --- | --- | --- | --- | --- | --- |
| 0 | 0.0056 | 0.0052 | 0.0042 | 0.0023 | 0.0019 | 0.0013 |
| 100 | 0.0116 | 0.0086 | 0.0095 | 0.0046 | 0.0050 | 0.0045 |
| 200 | 0.0207 | 0.0144 | 0.0176 | 0.0079 | 0.0094 | 0.0086 |
| 300 | 0.0302 | 0.0208 | 0.0260 | 0.0115 | 0.0139 | 0.0129 |
| 400 | 0.0398 | 0.0274 | 0.0344 | 0.0152 | 0.0184 | 0.0171 |
| 600 | 0.0592 | 0.0406 | 0.0515 | 0.0225 | 0.0276 | 0.0257 |
| 900 | 0.0885 | 0.0607 | 0.0770 | 0.0337 | 0.0413 | 0.0385 |

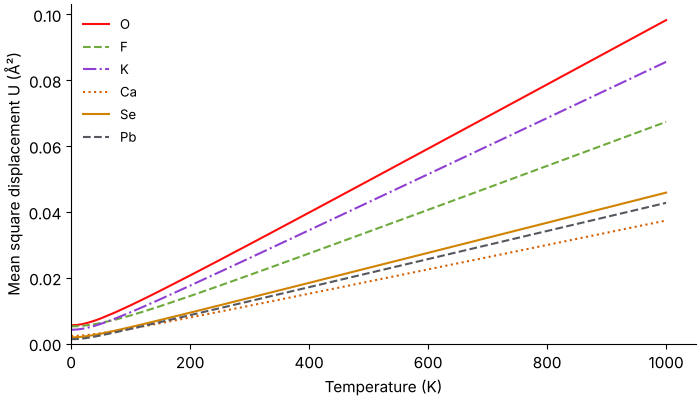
The harmonic mean square displacement along one direction in F1, averaged over directions and over each element's atoms. What remains at 0 K is zero-point motion.

### The strongest X-ray line, worked through

For 0 3 0, d = 2.7754 Å, so 2θ = 32.23° and sin θ/λ = 0.1802 per Å. Each element's sum is over its atoms in the calculated cell of 52, and holds their phases and thermal factors.

| Element | f (electrons) | Sum, real part | Imaginary part |
| --- | --- | --- | --- |
| O | 5.96 | 1.510 | −0.274 |
| F | 7.05 | 3.739 | −0.147 |
| K | 14.33 | 10.924 | −0.366 |
| Ca | 14.85 | 1.935 | −0.068 |
| Se | 27.80 | 7.565 | −0.219 |
| Pb | 71.12 | 1.896 | −0.063 |

Adding f times each sum gives |F| = 566.1 electrons. The line's strength is |F|² times the number of equivalent reflections, 2, times the Lorentz and polarisation factor (1 + cos²2θ)/(sin²θ·cos θ) = 23.2. Neutrons have the same form without the factor 1 + cos²2θ.

### Lines

From 2θ = 3.1° to 70°, 360 distinct reflections reach 1% of the strongest for X-rays or for neutrons. These are the 150 strongest. Reflections that overlap are listed apart.

| h k l | d (Å) | 2θ (°) | Equivalents | X-ray F (electrons) | X-ray strength (strongest = 100) | Neutron F (fm) | Neutron strength (strongest = 100) |
| --- | --- | --- | --- | --- | --- | --- | --- |
| 0 0 1 | 14.3330 | 6.16 | 2 | 58.7 | 32.0 | 5.6 | 2.5 |
| 0 1 0 | 8.3263 | 10.62 | 2 | 118.5 | 43.6 | 15.7 | 6.6 |
| 0 1 1 | 7.9037 | 11.19 | 2 | 60.6 | 10.2 | 8.0 | 1.5 |
| 0 0 2 | 7.1665 | 12.34 | 2 | 61.2 | 8.6 | 2.9 | 0.2 |
| 1 0 0 | 7.1041 | 12.45 | 2 | 68.6 | 10.6 | 14.0 | 3.8 |
| 1 0 1 | 6.6883 | 13.23 | 2 | 137.3 | 37.5 | 20.8 | 7.5 |
| 0 1 −1 | 6.6554 | 13.29 | 2 | 129.4 | 33.0 | 15.9 | 4.3 |
| 1 1 1 | 6.2655 | 14.12 | 2 | 85.4 | 12.7 | 16.2 | 4.0 |
| 1 1 0 | 6.1760 | 14.33 | 2 | 118.8 | 23.8 | 7.5 | 0.8 |
| 1 0 −1 | 6.0847 | 14.55 | 2 | 81.6 | 10.9 | 13.7 | 2.7 |
| 0 1 2 | 6.0493 | 14.63 | 2 | 140.4 | 32.0 | 26.2 | 9.7 |
| 1 0 2 | 5.3737 | 16.48 | 2 | 0.9 | 0.0 | 17.4 | 3.4 |
| 1 −1 0 | 4.8644 | 18.22 | 2 | 71.5 | 5.3 | 19.1 | 3.3 |
| 0 0 3 | 4.7777 | 18.56 | 2 | 115.3 | 13.2 | 8.6 | 0.7 |
| 1 0 −2 | 4.7705 | 18.58 | 2 | 44.0 | 1.9 | 62.4 | 34.5 |
| −1 1 1 | 4.6538 | 19.05 | 2 | 113.0 | 12.0 | 10.9 | 1.0 |
| 1 −1 1 | 4.5603 | 19.45 | 2 | 72.8 | 4.8 | 9.6 | 0.7 |
| 1 1 3 | 4.3359 | 20.47 | 2 | 117.1 | 11.2 | 6.3 | 0.3 |
| 0 2 1 | 4.2259 | 21.01 | 2 | 126.2 | 12.3 | 18.9 | 2.5 |
| 1 0 3 | 4.2018 | 21.13 | 2 | 67.7 | 3.5 | 3.1 | 0.1 |
| 0 2 0 | 4.1631 | 21.33 | 2 | 148.9 | 16.6 | 68.0 | 31.3 |
| 1 2 0 | 4.0334 | 22.02 | 2 | 94.3 | 6.2 | 22.2 | 3.1 |
| 1 2 2 | 3.9794 | 22.32 | 2 | 68.9 | 3.2 | 82.9 | 42.6 |
| 1 −1 2 | 3.9639 | 22.41 | 2 | 71.1 | 3.4 | 84.6 | 44.0 |
| 0 1 −3 | 3.8324 | 23.19 | 2 | 80.1 | 4.0 | 13.2 | 1.0 |
| 0 2 −1 | 3.8032 | 23.37 | 2 | 96.1 | 5.7 | 19.4 | 2.1 |
| 2 1 1 | 3.6621 | 24.29 | 2 | 118.3 | 8.0 | 14.4 | 1.1 |
| 1 2 −1 | 3.6458 | 24.40 | 2 | 132.4 | 9.9 | 9.7 | 0.5 |
| 2 1 0 | 3.5889 | 24.79 | 2 | 77.2 | 3.3 | 4.7 | 0.1 |
| 0 0 4 | 3.5833 | 24.83 | 2 | 98.9 | 5.3 | 15.3 | 1.2 |
| 0 1 4 | 3.5540 | 25.04 | 2 | 175.0 | 16.4 | 70.8 | 24.9 |
| 2 0 0 | 3.5520 | 25.05 | 2 | 188.5 | 19.0 | 74.4 | 27.5 |
| 2 1 2 | 3.5086 | 25.36 | 2 | 119.8 | 7.5 | 15.5 | 1.2 |
| 1 1 −3 | 3.3930 | 26.24 | 2 | 91.8 | 4.1 | 8.8 | 0.3 |
| 1 0 4 | 3.3636 | 26.48 | 2 | 105.4 | 5.3 | 4.1 | 0.1 |
| 2 0 −1 | 3.3561 | 26.54 | 2 | 104.2 | 5.1 | 3.6 | 0.1 |
| 2 0 2 | 3.3442 | 26.63 | 2 | 104.8 | 5.1 | 2.0 | 0.0 |
| 0 2 −2 | 3.3277 | 26.77 | 2 | 123.5 | 7.1 | 18.4 | 1.5 |
| 1 −2 0 | 3.2694 | 27.26 | 2 | 114.4 | 5.8 | 12.6 | 0.7 |
| 1 2 −2 | 3.1825 | 28.01 | 2 | 43.6 | 0.8 | 47.4 | 9.0 |
| 1 2 4 | 3.1043 | 28.73 | 2 | 104.9 | 4.4 | 12.6 | 0.6 |
| −1 2 2 | 3.0928 | 28.84 | 2 | 109.0 | 4.7 | 122.4 | 56.7 |
| 2 2 0 | 3.0880 | 28.89 | 2 | 474.8 | 88.9 | 63.3 | 15.2 |
| 0 1 −4 | 3.0796 | 28.97 | 2 | 476.5 | 89.0 | 65.0 | 15.9 |
| 1 0 −4 | 3.0570 | 29.19 | 2 | 113.6 | 5.0 | 8.2 | 0.3 |
| 0 2 4 | 3.0246 | 29.51 | 2 | 505.3 | 96.3 | 90.5 | 29.7 |
| 2 −1 0 | 3.0189 | 29.57 | 2 | 507.1 | 96.6 | 90.8 | 29.8 |
| 2 1 −2 | 2.9750 | 30.01 | 2 | 111.3 | 4.5 | 13.0 | 0.6 |
| 2 2 3 | 2.9487 | 30.29 | 2 | 141.2 | 7.1 | 39.4 | 5.4 |
| −1 1 4 | 2.9321 | 30.46 | 2 | 111.3 | 4.4 | 8.7 | 0.3 |
| 1 3 1 | 2.9079 | 30.72 | 2 | 94.8 | 3.1 | 24.1 | 2.0 |
| 0 1 5 | 2.8904 | 30.91 | 2 | 115.2 | 4.5 | 15.5 | 0.8 |
| 2 1 4 | 2.8425 | 31.45 | 2 | 530.9 | 92.7 | 119.7 | 46.2 |
| 1 −1 4 | 2.8402 | 31.47 | 2 | 117.4 | 4.5 | 11.8 | 0.4 |
| −1 2 3 | 2.8325 | 31.56 | 2 | 113.5 | 4.2 | 4.0 | 0.1 |
| 0 3 0 | 2.7754 | 32.23 | 2 | 566.1 | 100.0 | 157.3 | 76.2 |
| −2 1 2 | 2.7530 | 32.50 | 2 | 103.6 | 3.3 | 11.6 | 0.4 |
| 2 2 4 | 2.6933 | 33.24 | 2 | 121.4 | 4.3 | 26.1 | 2.0 |
| 2 0 4 | 2.6869 | 33.32 | 2 | 116.8 | 4.0 | 37.9 | 4.2 |
| 2 2 −2 | 2.6101 | 34.33 | 2 | 117.2 | 3.7 | 11.3 | 0.4 |
| 1 0 −5 | 2.5553 | 35.09 | 2 | 119.9 | 3.7 | 16.3 | 0.7 |
| 2 3 0 | 2.4926 | 36.00 | 2 | 161.7 | 6.4 | 42.4 | 4.5 |
| 0 2 −4 | 2.4856 | 36.11 | 2 | 133.3 | 4.3 | 21.5 | 1.2 |
| 3 1 2 | 2.4425 | 36.77 | 2 | 119.5 | 3.3 | 88.2 | 18.8 |
| 1 1 6 | 2.4413 | 36.79 | 2 | 122.5 | 3.5 | 89.4 | 19.3 |
| 1 −1 5 | 2.4344 | 36.89 | 2 | 150.6 | 5.3 | 40.5 | 3.9 |
| 1 3 −2 | 2.4296 | 36.97 | 2 | 89.0 | 1.8 | 72.3 | 12.5 |
| 2 0 −4 | 2.3853 | 37.68 | 2 | 577.5 | 74.0 | 208.2 | 100.0 |
| 2 −2 1 | 2.3849 | 37.69 | 2 | 120.5 | 3.2 | 23.2 | 1.2 |
| 3 0 0 | 2.3680 | 37.97 | 2 | 119.0 | 3.1 | 22.4 | 1.1 |
| 3 2 2 | 2.3553 | 38.18 | 2 | 42.0 | 0.4 | 57.4 | 7.4 |
| 2 3 4 | 2.3518 | 38.24 | 2 | 5.5 | 0.0 | 61.2 | 8.4 |
| 1 0 6 | 2.3500 | 38.27 | 2 | 44.4 | 0.4 | 62.8 | 8.8 |
| 2 −1 4 | 2.3432 | 38.38 | 2 | 18.3 | 0.1 | 54.5 | 6.6 |
| 1 −3 1 | 2.3181 | 38.82 | 2 | 127.8 | 3.4 | 7.5 | 0.1 |
| 2 1 −4 | 2.3108 | 38.95 | 2 | 25.5 | 0.1 | 84.8 | 15.6 |
| −2 1 4 | 2.2757 | 39.57 | 2 | 108.7 | 2.4 | 48.7 | 5.0 |
| 3 0 3 | 2.2294 | 40.43 | 2 | 131.1 | 3.3 | 41.5 | 3.5 |
| 0 3 −3 | 2.2185 | 40.64 | 2 | 124.9 | 2.9 | 44.1 | 3.9 |
| 3 1 4 | 2.2059 | 40.88 | 2 | 124.1 | 2.9 | 43.6 | 3.8 |
| 1 4 2 | 2.1976 | 41.04 | 2 | 65.8 | 0.8 | 42.9 | 3.6 |
| 1 −3 2 | 2.1915 | 41.16 | 2 | 68.4 | 0.9 | 45.7 | 4.1 |
| 1 0 −6 | 2.1873 | 41.24 | 2 | 32.9 | 0.2 | 40.5 | 3.2 |
| −1 1 6 | 2.1731 | 41.52 | 2 | 66.8 | 0.8 | 41.7 | 3.4 |
| 3 0 −2 | 2.1730 | 41.52 | 2 | 67.9 | 0.8 | 45.1 | 3.9 |
| 1 4 3 | 2.1520 | 41.95 | 2 | 141.3 | 3.5 | 28.0 | 1.5 |
| 3 −1 1 | 2.1418 | 42.16 | 2 | 148.7 | 3.8 | 51.5 | 5.0 |
| 3 3 2 | 2.1236 | 42.54 | 2 | 64.8 | 0.7 | 68.0 | 8.6 |
| 1 −1 6 | 2.1165 | 42.69 | 2 | 60.6 | 0.6 | 61.0 | 6.9 |
| 2 2 −4 | 2.0959 | 43.13 | 2 | 102.8 | 1.7 | 79.7 | 11.5 |
| 3 2 −2 | 2.0652 | 43.80 | 2 | 35.4 | 0.2 | 42.8 | 3.2 |
| 1 1 −6 | 2.0623 | 43.87 | 2 | 35.5 | 0.2 | 45.0 | 3.6 |
| 0 4 −1 | 2.0048 | 45.19 | 2 | 130.3 | 2.5 | 44.0 | 3.2 |
| 0 2 7 | 1.9991 | 45.33 | 2 | 127.0 | 2.4 | 43.0 | 3.1 |
| 2 4 4 | 1.9897 | 45.55 | 2 | 491.3 | 35.0 | 176.2 | 51.2 |
| 2 −2 4 | 1.9819 | 45.74 | 2 | 499.4 | 35.9 | 183.2 | 54.9 |
| 0 4 4 | 1.9759 | 45.89 | 2 | 105.7 | 1.6 | 52.1 | 4.4 |
| 2 −3 0 | 1.9718 | 45.99 | 2 | 117.1 | 1.9 | 55.9 | 5.1 |
| 1 2 −6 | 1.8567 | 49.02 | 2 | 54.7 | 0.4 | 46.2 | 3.1 |
| 1 1 8 | 1.8479 | 49.27 | 2 | 158.4 | 3.0 | 36.8 | 2.0 |
| 2 3 −4 | 1.8354 | 49.63 | 2 | 407.1 | 19.8 | 106.4 | 16.1 |
| 4 1 0 | 1.8277 | 49.85 | 2 | 388.7 | 17.9 | 73.2 | 7.6 |
| 0 1 8 | 1.8267 | 49.88 | 2 | 389.1 | 17.9 | 77.4 | 8.5 |
| 3 3 6 | 1.7955 | 50.81 | 2 | 23.2 | 0.1 | 72.9 | 7.3 |
| 3 0 6 | 1.7912 | 50.94 | 2 | 26.1 | 0.1 | 76.3 | 7.9 |
| −2 3 4 | 1.7837 | 51.17 | 2 | 418.5 | 19.5 | 108.8 | 16.0 |
| 1 5 2 | 1.7615 | 51.86 | 2 | 47.0 | 0.2 | 77.3 | 7.9 |
| 1 −4 2 | 1.7574 | 51.99 | 2 | 34.3 | 0.1 | 59.5 | 4.7 |
| 4 3 4 | 1.6859 | 54.37 | 2 | 356.8 | 12.4 | 75.9 | 7.1 |
| 2 5 4 | 1.6826 | 54.49 | 2 | 161.1 | 2.5 | 76.0 | 7.1 |
| 2 0 8 | 1.6818 | 54.52 | 2 | 356.0 | 12.2 | 74.6 | 6.8 |
| 2 −3 4 | 1.6763 | 54.71 | 2 | 143.8 | 2.0 | 69.8 | 5.9 |
| 2 3 8 | 1.6750 | 54.76 | 2 | 358.6 | 12.3 | 77.0 | 7.2 |
| 4 0 4 | 1.6721 | 54.86 | 2 | 370.1 | 13.0 | 88.4 | 9.4 |
| 2 5 0 | 1.6675 | 55.03 | 2 | 349.1 | 11.5 | 71.8 | 6.2 |
| 0 4 −4 | 1.6638 | 55.16 | 2 | 336.3 | 10.6 | 51.5 | 3.2 |
| 0 3 8 | 1.6608 | 55.27 | 2 | 8.7 | 0.0 | 85.7 | 8.8 |
| 4 −1 0 | 1.6585 | 55.35 | 2 | 26.4 | 0.1 | 80.2 | 7.7 |
| 0 5 4 | 1.6378 | 56.11 | 2 | 382.8 | 13.2 | 109.6 | 14.0 |
| 2 −4 0 | 1.6347 | 56.23 | 2 | 377.5 | 12.8 | 98.4 | 11.3 |
| 3 5 2 | 1.5987 | 57.61 | 2 | 33.2 | 0.1 | 53.8 | 3.2 |
| −1 4 6 | 1.5950 | 57.76 | 2 | 76.5 | 0.5 | 61.0 | 4.2 |
| −3 3 2 | 1.5930 | 57.84 | 2 | 77.5 | 0.5 | 63.7 | 4.5 |
| 3 0 −6 | 1.5902 | 57.95 | 2 | 78.0 | 0.5 | 102.7 | 11.7 |
| 4 4 4 | 1.5664 | 58.91 | 2 | 143.2 | 1.7 | 53.6 | 3.1 |
| 4 3 6 | 1.5601 | 59.17 | 2 | 85.8 | 0.6 | 56.2 | 3.4 |
| 3 3 8 | 1.5564 | 59.33 | 2 | 151.1 | 1.8 | 60.1 | 3.9 |
| −3 1 6 | 1.5537 | 59.44 | 2 | 63.5 | 0.3 | 69.5 | 5.2 |
| 4 4 0 | 1.5440 | 59.85 | 2 | 395.0 | 12.2 | 166.1 | 29.1 |
| 0 2 −8 | 1.5398 | 60.04 | 2 | 399.3 | 12.4 | 172.9 | 31.4 |
| 4 0 −4 | 1.5212 | 60.85 | 2 | 149.8 | 1.7 | 74.8 | 5.8 |
| −2 1 8 | 1.5210 | 60.85 | 2 | 141.7 | 1.5 | 73.6 | 5.6 |
| 0 4 8 | 1.5123 | 61.24 | 2 | 351.5 | 9.2 | 88.1 | 7.9 |
| 4 −2 0 | 1.5094 | 61.37 | 2 | 361.0 | 9.6 | 95.3 | 9.2 |
| 4 2 −4 | 1.4875 | 62.38 | 2 | 347.6 | 8.6 | 112.7 | 12.6 |
| 2 1 −8 | 1.4863 | 62.43 | 2 | 344.9 | 8.5 | 109.6 | 11.9 |
| 5 1 2 | 1.4755 | 62.94 | 2 | 61.3 | 0.3 | 57.1 | 3.2 |
| −3 2 6 | 1.4714 | 63.14 | 2 | 26.8 | 0.0 | 85.2 | 7.1 |
| −2 2 8 | 1.4660 | 63.39 | 2 | 369.4 | 9.4 | 138.5 | 18.6 |
| −4 1 4 | 1.4656 | 63.41 | 2 | 366.3 | 9.2 | 130.4 | 16.5 |
| 3 5 −2 | 1.4361 | 64.88 | 2 | 64.7 | 0.3 | 86.1 | 6.9 |
| 1 4 −6 | 1.4336 | 65.00 | 2 | 52.4 | 0.2 | 67.1 | 4.2 |
| 4 2 8 | 1.4213 | 65.64 | 2 | 376.3 | 9.0 | 176.2 | 28.6 |
| 2 5 8 | 1.4106 | 66.20 | 2 | 87.9 | 0.5 | 68.8 | 4.3 |
| 4 3 −4 | 1.4070 | 66.39 | 2 | 167.0 | 1.7 | 89.1 | 7.2 |
| 4 −2 4 | 1.4061 | 66.44 | 2 | 118.0 | 0.9 | 86.8 | 6.8 |
| 2 2 −8 | 1.4055 | 66.47 | 2 | 146.2 | 1.3 | 65.5 | 3.9 |
| 0 6 0 | 1.3877 | 67.43 | 2 | 345.8 | 7.2 | 129.1 | 14.8 |
| 5 2 −2 | 1.3753 | 68.13 | 2 | 43.6 | 0.1 | 100.6 | 8.9 |
| 1 0 −10 | 1.3738 | 68.21 | 2 | 39.6 | 0.1 | 103.8 | 9.4 |

## Limits

As a test, six supercells were drawn from the harmonic phonons' own distribution of displacements, with zero-point motion. This is the rms force that the harmonic constants miss in them, as a share of the whole, at the first of 100, 300 and 600 K where it passes 40%. The test's supercell is smaller than the phonons', and has harmonic constants of its own. A large share need not shift an element's mean frequency much.

| T (K) | All atoms of F1 | O | F | K | Ca | Se | Pb |
| --- | --- | --- | --- | --- | --- | --- | --- |
| 300 | 48% | 52% | 37% | 63% | 31% | 43% | 36% |

Texture, absorption, anomalous scattering and diffuse scattering are left out. Each ordering is periodic, so lines that come only from its order would be weaker, broader or absent in a disordered sample. With the force constants interpolated between the supercell's own wave vectors, F1 has imaginary modes down to 0.46i THz, which are left out of any sum that meets them. At q = (0, 1/2, 0) in the conventional cell's reciprocal axes, interpolation gives 0.46i THz, and a supercell that holds that wave vector gives 0.16 THz. So that mode is an artefact of the interpolation. False softness tends to overstate the atoms' thermal motion, and makes other values that hang on the lowest modes less sure. In F1 48% of the rms force at 300 K isn't harmonic, so its values at that temperature and above are rough. No separate long-range electric term is added to the phonons, so the splitting of longitudinal from transverse optical modes is missing at Γ and rough near it.
